# Valence photoemission: Pd2SCl6, polymorph S2

The nominal charges in Pd2SCl6 are Pd +4, S -2 and Cl -1.

An X-ray ejects a valence electron from close to a nucleus, where its orbital is much as in the free atom. So the spectrum is the density of filled states, with each element's s, p, d and f parts weighted by that atomic shell's cross-section: I(E) = Σ (σ/s) × D(E), with s the share that is explained below. The weights fall at different rates as the photons harden, so two photon energies tell the orbitals apart.

The states are from r²SCAN, at a cutoff of 500 eV, on the structure that r²SCAN+rVV10 relaxed, and are repeated in LAK, a meta-GGA of another design, for an error bar. Their energies are Kohn–Sham levels, which put localised bands at too small a binding energy. Spin–orbit splitting, satellites, lifetimes and the angle of emission are left out. Spectra are broadened to 0.6 eV at half height.

A cross-section is for a whole electron, while D(E) counts only the part of each state that lies inside the atoms' spheres. So each cross-section is divided by the share of the free atom's orbital that lies inside the same sphere. That is rough where the share is small, as for a cation's empty outer shells.

Nothing bound by more than 34 eV is shown.

Polymorph S2 has the space group P-1 and 18 atoms in its cell.

For reference, PdS2Cl6 and PdCl2 are relaxed in the same way and put through the same calculation. They made up the lowest mixture of competing phases at 0 K in the learned potential of the structure search. DFT may favour another mixture, so a sample that split could hold other phases, with other spectra.

The cross-sections are calculated for free atoms in their ground configurations, in the Hartree–Fock–Slater model, without relativity. For each electron of a shell l they are σ = (4π²αω/3)[l R(l − 1)² + (l + 1) R(l + 1)²]/(2l + 1), with R the radial dipole integral to the continuum. Each orbital is given the cross-section of the element's outermost shell of that kind. Where the filled s or p shell beneath is in the valence too, states within 6 eV of that deep band's peak are given the deep shell's cross-section instead. A d or f part with no such shell in the valence is mostly the neighbours' tails, and gets no weight.

| Shell | Level in the free atom (eV) | Barns per electron at 1.5 keV | Barns per electron at 6 keV | Radius set for the sphere (Å) | Share inside it |
| --- | --- | --- | --- | --- | --- |
| S 3s | -20.8 | 975 | 33.4 | 1.1 | 0.783 |
| S 3p | -10.3 | 255 | 2.46 | 1.1 | 0.62 |
| Cl 3s | -24.7 | 1230 | 44.4 | 1.1 | 0.851 |
| Cl 3p | -12.3 | 378 | 3.89 | 1.1 | 0.719 |
| Pd 5s | -5.5 | 189 | 12.7 | 1.39 | 0.24 |
| Pd 5p | -3.1 | 56.7 | 2.26 | 1.39 | 0.0542 |
| Pd 4d | -8.0 | 1670 | 18.5 | 1.39 | 0.926 |

## Pd2SCl6, polymorph S2

In r²SCAN, on a 4×4×4 mesh, the highest filled level is at 1.8636 eV. The settings and the last cycles are below, and then, as a sample of VASP's projections, those of the highest filled band at the first k-point. The atoms are 2 S, 12 Cl, 4 Pd, in that order.

```
ENCUT = 500
ISMEAR = 0
SIGMA = 0.03
METAGGA = R2SCAN
LORBIT = 1
RWIGS = 1.1 1.1 1.39

       N       E                     dE             d eps       ncg     rms          rms(c)
DAV:   6    -0.183812959953E+03   -0.19641E-05   -0.26220E-04 11296   0.141E-01    0.438E-02
DAV:   7    -0.183812968233E+03   -0.82802E-05   -0.22796E-05  5099   0.615E-02
   1 F= -.18381297E+03 E0= -.18381297E+03  d E =-.416028E-23

band    84 # energy    1.73636521 # occ.  2.00000000
ion      s     py     pz     px    dxy    dyz    dz2    dxz  x2-y2  fy3x2   fxyz   fyz2    fz3   fxz2   fzx2    fx3    tot
    1  0.000  0.008  0.004  0.000  0.000  0.000  0.000  0.000  0.000  0.000  0.000  0.000  0.000  0.000  0.000  0.000  0.012
    2  0.000  0.008  0.004  0.000  0.000  0.000  0.000  0.000  0.000  0.000  0.000  0.000  0.000  0.000  0.000  0.000  0.012
    3  0.000  0.003  0.000  0.000  0.000  0.000  0.000  0.000  0.000  0.000  0.000  0.000  0.000  0.000  0.000  0.000  0.003
    4  0.001  0.022  0.062  0.005  0.000  0.000  0.000  0.000  0.000  0.000  0.000  0.000  0.000  0.000  0.000  0.000  0.090
    5  0.001  0.015  0.000  0.000  0.000  0.000  0.000  0.000  0.000  0.000  0.000  0.000  0.000  0.000  0.000  0.000  0.017
    6  0.001  0.015  0.000  0.000  0.000  0.000  0.000  0.000  0.000  0.000  0.000  0.000  0.000  0.000  0.000  0.000  0.017
    7  0.000  0.000  0.002  0.000  0.000  0.000  0.000  0.000  0.000  0.000  0.000  0.000  0.000  0.000  0.000  0.000  0.003
    8  0.000  0.000  0.002  0.000  0.000  0.000  0.000  0.000  0.000  0.000  0.000  0.000  0.000  0.000  0.000  0.000  0.003
    9  0.001  0.022  0.062  0.005  0.000  0.000  0.000  0.000  0.000  0.000  0.000  0.000  0.000  0.000  0.000  0.000  0.090
   10  0.000  0.003  0.000  0.000  0.000  0.000  0.000  0.000  0.000  0.000  0.000  0.000  0.000  0.000  0.000  0.000  0.003
   11  0.000  0.001  0.001  0.000  0.000  0.000  0.000  0.000  0.000  0.000  0.000  0.000  0.000  0.000  0.000  0.000  0.003
   12  0.000  0.002  0.000  0.004  0.000  0.000  0.000  0.000  0.000  0.000  0.000  0.000  0.000  0.000  0.000  0.000  0.007
   13  0.000  0.001  0.001  0.000  0.000  0.000  0.000  0.000  0.000  0.000  0.000  0.000  0.000  0.000  0.000  0.000  0.003
   14  0.000  0.002  0.000  0.004  0.000  0.000  0.000  0.000  0.000  0.000  0.000  0.000  0.000  0.000  0.000  0.000  0.007
   15  0.014  0.001  0.000  0.000  0.003  0.018  0.160  0.077  0.002  0.000  0.000  0.000  0.000  0.000  0.000  0.000  0.275
   16  0.014  0.001  0.000  0.000  0.003  0.018  0.160  0.077  0.002  0.000  0.000  0.000  0.000  0.000  0.000  0.000  0.275
   17  0.000  0.000  0.000  0.000  0.000  0.000  0.000  0.000  0.000  0.000  0.000  0.000  0.000  0.000  0.000  0.000  0.000
   18  0.000  0.000  0.000  0.000  0.000  0.000  0.000  0.000  0.000  0.000  0.000  0.000  0.000  0.000  0.000  0.000  0.000
tot    0.033  0.102  0.140  0.021  0.006  0.036  0.322  0.155  0.004  0.000  0.000  0.000  0.000  0.000  0.000  0.000  0.821
```

In LAK, on a 4×4×4 mesh, the highest filled level is at 1.8723 eV. The settings and the last cycles are below, and then, as a sample of VASP's projections, those of the highest filled band at the first k-point. The atoms are 2 S, 12 Cl, 4 Pd, in that order.

```
ENCUT = 500
ISMEAR = 0
SIGMA = 0.03
METAGGA = LAK
LORBIT = 1
RWIGS = 1.1 1.1 1.39

       N       E                     dE             d eps       ncg     rms          rms(c)
DAV:   8     0.965253812088E+02   -0.18441E-04   -0.88052E-05  7704   0.644E-02    0.161E-02
DAV:   9     0.965253831190E+02    0.19102E-05   -0.10872E-05  5072   0.346E-02
   1 F= 0.96525383E+02 E0= 0.96525383E+02  d E =-.363702E-15

band    84 # energy    1.74394931 # occ.  2.00000000
ion      s     py     pz     px    dxy    dyz    dz2    dxz  x2-y2  fy3x2   fxyz   fyz2    fz3   fxz2   fzx2    fx3    tot
    1  0.000  0.008  0.003  0.000  0.000  0.000  0.000  0.000  0.000  0.000  0.000  0.000  0.000  0.000  0.000  0.000  0.012
    2  0.000  0.008  0.003  0.000  0.000  0.000  0.000  0.000  0.000  0.000  0.000  0.000  0.000  0.000  0.000  0.000  0.012
    3  0.000  0.003  0.000  0.000  0.000  0.000  0.000  0.000  0.000  0.000  0.000  0.000  0.000  0.000  0.000  0.000  0.003
    4  0.001  0.021  0.058  0.006  0.000  0.000  0.000  0.000  0.000  0.000  0.000  0.000  0.000  0.000  0.000  0.000  0.086
    5  0.001  0.014  0.000  0.000  0.000  0.000  0.000  0.000  0.000  0.000  0.000  0.000  0.000  0.000  0.000  0.000  0.016
    6  0.001  0.014  0.000  0.000  0.000  0.000  0.000  0.000  0.000  0.000  0.000  0.000  0.000  0.000  0.000  0.000  0.016
    7  0.000  0.000  0.002  0.000  0.000  0.000  0.000  0.000  0.000  0.000  0.000  0.000  0.000  0.000  0.000  0.000  0.003
    8  0.000  0.000  0.002  0.000  0.000  0.000  0.000  0.000  0.000  0.000  0.000  0.000  0.000  0.000  0.000  0.000  0.003
    9  0.001  0.021  0.058  0.006  0.000  0.000  0.000  0.000  0.000  0.000  0.000  0.000  0.000  0.000  0.000  0.000  0.086
   10  0.000  0.003  0.000  0.000  0.000  0.000  0.000  0.000  0.000  0.000  0.000  0.000  0.000  0.000  0.000  0.000  0.003
   11  0.000  0.001  0.001  0.000  0.000  0.000  0.000  0.000  0.000  0.000  0.000  0.000  0.000  0.000  0.000  0.000  0.003
   12  0.000  0.002  0.000  0.004  0.000  0.000  0.000  0.000  0.000  0.000  0.000  0.000  0.000  0.000  0.000  0.000  0.007
   13  0.000  0.001  0.001  0.000  0.000  0.000  0.000  0.000  0.000  0.000  0.000  0.000  0.000  0.000  0.000  0.000  0.003
   14  0.000  0.002  0.000  0.004  0.000  0.000  0.000  0.000  0.000  0.000  0.000  0.000  0.000  0.000  0.000  0.000  0.007
   15  0.014  0.001  0.000  0.000  0.002  0.018  0.173  0.072  0.002  0.000  0.000  0.000  0.000  0.000  0.000  0.000  0.282
   16  0.014  0.001  0.000  0.000  0.002  0.018  0.173  0.072  0.002  0.000  0.000  0.000  0.000  0.000  0.000  0.000  0.282
   17  0.000  0.000  0.000  0.000  0.000  0.000  0.000  0.000  0.000  0.000  0.000  0.000  0.000  0.000  0.000  0.000  0.000
   18  0.000  0.000  0.000  0.000  0.000  0.000  0.000  0.000  0.000  0.000  0.000  0.000  0.000  0.000  0.000  0.000  0.000
tot    0.034  0.101  0.131  0.021  0.005  0.036  0.346  0.145  0.004  0.000  0.000  0.000  0.000  0.000  0.000  0.000  0.824
```

The filled states of r²SCAN, per eV and atom, summed from VASP's projections with a Gaussian of standard deviation 0.15 eV, and the two spectra in barns per eV and atom, are below. Rows with next to no filled states are left out.

| Binding energy (eV) | S s | S p | S d | Cl s | Cl p | Cl d | Pd s | Pd p | Pd d | Pd f | At 1.5 keV | At 6 keV |
| --- | --- | --- | --- | --- | --- | --- | --- | --- | --- | --- | --- | --- |
| -0.4 | 0.000 | 0.000 | 0.000 | 0.000 | 0.001 | 0.000 | 0.000 | 0.000 | 0.002 | 0.000 | 43.6 | 0.541 |
| -0.2 | 0.000 | 0.002 | 0.000 | 0.000 | 0.016 | 0.000 | 0.002 | 0.000 | 0.036 | 0.000 | 154 | 1.89 |
| 0.0 | 0.000 | 0.007 | 0.000 | 0.001 | 0.074 | 0.001 | 0.010 | 0.000 | 0.162 | 0.000 | 363 | 4.39 |
| 0.2 | 0.000 | 0.009 | 0.000 | 0.001 | 0.130 | 0.001 | 0.012 | 0.001 | 0.274 | 0.000 | 667 | 7.97 |
| 0.4 | 0.000 | 0.009 | 0.000 | 0.001 | 0.213 | 0.002 | 0.019 | 0.002 | 0.512 | 0.001 | 1040 | 12.3 |
| 0.6 | 0.001 | 0.009 | 0.001 | 0.001 | 0.301 | 0.003 | 0.027 | 0.003 | 0.750 | 0.001 | 1320 | 15.6 |
| 0.8 | 0.001 | 0.010 | 0.001 | 0.002 | 0.325 | 0.003 | 0.019 | 0.004 | 0.703 | 0.002 | 1380 | 16.2 |
| 1.0 | 0.002 | 0.017 | 0.001 | 0.002 | 0.339 | 0.004 | 0.009 | 0.007 | 0.575 | 0.003 | 1300 | 15.1 |
| 1.2 | 0.004 | 0.031 | 0.001 | 0.002 | 0.318 | 0.004 | 0.004 | 0.010 | 0.556 | 0.003 | 1230 | 14.1 |
| 1.4 | 0.005 | 0.035 | 0.002 | 0.002 | 0.279 | 0.004 | 0.002 | 0.010 | 0.564 | 0.003 | 1180 | 13.6 |
| 1.6 | 0.005 | 0.032 | 0.003 | 0.002 | 0.333 | 0.004 | 0.002 | 0.010 | 0.525 | 0.004 | 1120 | 12.9 |
| 1.8 | 0.005 | 0.029 | 0.003 | 0.002 | 0.420 | 0.003 | 0.002 | 0.010 | 0.440 | 0.005 | 998 | 11.5 |
| 2.0 | 0.004 | 0.018 | 0.002 | 0.002 | 0.379 | 0.002 | 0.002 | 0.009 | 0.301 | 0.004 | 858 | 9.9 |
| 2.2 | 0.004 | 0.011 | 0.003 | 0.002 | 0.404 | 0.003 | 0.002 | 0.009 | 0.285 | 0.004 | 777 | 9.01 |
| 2.4 | 0.004 | 0.009 | 0.003 | 0.003 | 0.472 | 0.003 | 0.002 | 0.011 | 0.280 | 0.004 | 737 | 8.6 |
| 2.6 | 0.004 | 0.008 | 0.004 | 0.003 | 0.505 | 0.002 | 0.001 | 0.014 | 0.209 | 0.004 | 684 | 8.04 |
| 2.8 | 0.003 | 0.008 | 0.005 | 0.003 | 0.543 | 0.002 | 0.001 | 0.015 | 0.171 | 0.004 | 629 | 7.43 |
| 3.0 | 0.002 | 0.007 | 0.007 | 0.004 | 0.544 | 0.002 | 0.002 | 0.013 | 0.143 | 0.003 | 596 | 7.07 |
| 3.2 | 0.002 | 0.007 | 0.007 | 0.004 | 0.532 | 0.002 | 0.002 | 0.014 | 0.155 | 0.003 | 590 | 7.05 |
| 3.4 | 0.002 | 0.008 | 0.006 | 0.005 | 0.479 | 0.003 | 0.003 | 0.015 | 0.177 | 0.003 | 597 | 7.22 |
| 3.6 | 0.001 | 0.010 | 0.005 | 0.005 | 0.441 | 0.003 | 0.004 | 0.016 | 0.185 | 0.003 | 604 | 7.42 |
| 3.8 | 0.001 | 0.012 | 0.004 | 0.006 | 0.449 | 0.003 | 0.006 | 0.020 | 0.195 | 0.003 | 594 | 7.42 |
| 4.0 | 0.001 | 0.012 | 0.003 | 0.005 | 0.416 | 0.003 | 0.006 | 0.021 | 0.176 | 0.002 | 537 | 6.84 |
| 4.2 | 0.001 | 0.008 | 0.002 | 0.005 | 0.312 | 0.002 | 0.006 | 0.017 | 0.128 | 0.002 | 439 | 5.71 |
| 4.4 | 0.001 | 0.005 | 0.001 | 0.004 | 0.227 | 0.001 | 0.007 | 0.013 | 0.083 | 0.001 | 363 | 4.84 |
| 4.6 | 0.001 | 0.004 | 0.001 | 0.005 | 0.192 | 0.002 | 0.008 | 0.009 | 0.095 | 0.001 | 380 | 5.13 |
| 4.8 | 0.001 | 0.007 | 0.001 | 0.010 | 0.290 | 0.003 | 0.017 | 0.009 | 0.186 | 0.001 | 469 | 6.33 |
| 5.0 | 0.001 | 0.016 | 0.001 | 0.009 | 0.308 | 0.003 | 0.021 | 0.008 | 0.198 | 0.001 | 533 | 7.13 |
| 5.2 | 0.002 | 0.029 | 0.001 | 0.006 | 0.281 | 0.004 | 0.017 | 0.008 | 0.203 | 0.001 | 530 | 7 |
| 5.4 | 0.003 | 0.049 | 0.001 | 0.004 | 0.227 | 0.004 | 0.014 | 0.005 | 0.178 | 0.001 | 479 | 6.31 |
| 5.6 | 0.004 | 0.074 | 0.001 | 0.003 | 0.218 | 0.004 | 0.019 | 0.004 | 0.136 | 0.001 | 393 | 5.29 |
| 5.8 | 0.004 | 0.058 | 0.001 | 0.002 | 0.169 | 0.003 | 0.018 | 0.003 | 0.087 | 0.000 | 273 | 3.79 |
| 6.0 | 0.001 | 0.016 | 0.000 | 0.000 | 0.053 | 0.001 | 0.006 | 0.001 | 0.028 | 0.000 | 157 | 2.25 |
| 6.2 | 0.000 | 0.015 | 0.000 | 0.001 | 0.019 | 0.000 | 0.002 | 0.001 | 0.009 | 0.000 | 125 | 1.85 |
| 6.4 | 0.002 | 0.098 | 0.002 | 0.008 | 0.099 | 0.003 | 0.010 | 0.004 | 0.047 | 0.001 | 186 | 2.78 |
| 6.6 | 0.002 | 0.152 | 0.003 | 0.015 | 0.165 | 0.005 | 0.015 | 0.005 | 0.066 | 0.001 | 245 | 3.68 |
| 6.8 | 0.001 | 0.138 | 0.004 | 0.024 | 0.202 | 0.005 | 0.005 | 0.002 | 0.029 | 0.001 | 235 | 3.53 |
| 7.0 | 0.000 | 0.107 | 0.003 | 0.021 | 0.173 | 0.004 | 0.002 | 0.001 | 0.014 | 0.000 | 166 | 2.48 |
| 7.2 | 0.000 | 0.022 | 0.001 | 0.004 | 0.035 | 0.001 | 0.000 | 0.000 | 0.003 | 0.000 | 79 | 1.18 |
| 7.4 | 0.000 | 0.001 | 0.000 | 0.000 | 0.001 | 0.000 | 0.000 | 0.000 | 0.000 | 0.000 | 22.9 | 0.341 |
| 12.2 | 0.005 | 0.000 | 0.000 | 0.005 | 0.001 | 0.000 | 0.000 | 0.000 | 0.000 | 0.000 | 92.2 | 3.12 |
| 12.4 | 0.076 | 0.001 | 0.000 | 0.070 | 0.010 | 0.001 | 0.001 | 0.002 | 0.004 | 0.000 | 240 | 8.1 |
| 12.6 | 0.202 | 0.004 | 0.000 | 0.186 | 0.026 | 0.002 | 0.004 | 0.005 | 0.012 | 0.001 | 342 | 11.6 |
| 12.8 | 0.104 | 0.002 | 0.000 | 0.094 | 0.013 | 0.001 | 0.002 | 0.003 | 0.006 | 0.001 | 268 | 9.06 |
| 13.0 | 0.010 | 0.000 | 0.000 | 0.009 | 0.001 | 0.000 | 0.000 | 0.000 | 0.001 | 0.000 | 115 | 3.9 |
| 14.0 | 0.000 | 0.000 | 0.000 | 0.002 | 0.000 | 0.000 | 0.000 | 0.000 | 0.000 | 0.000 | 52.1 | 1.86 |
| 14.2 | 0.000 | 0.000 | 0.000 | 0.054 | 0.000 | 0.000 | 0.000 | 0.001 | 0.001 | 0.000 | 182 | 6.48 |
| 14.4 | 0.002 | 0.001 | 0.000 | 0.325 | 0.002 | 0.000 | 0.003 | 0.004 | 0.005 | 0.001 | 345 | 12.3 |
| 14.6 | 0.003 | 0.001 | 0.000 | 0.357 | 0.002 | 0.000 | 0.003 | 0.004 | 0.005 | 0.001 | 362 | 12.9 |
| 14.8 | 0.001 | 0.000 | 0.000 | 0.073 | 0.000 | 0.000 | 0.001 | 0.001 | 0.001 | 0.000 | 245 | 8.71 |
| 15.0 | 0.000 | 0.000 | 0.000 | 0.033 | 0.000 | 0.000 | 0.000 | 0.001 | 0.001 | 0.000 | 252 | 8.92 |
| 15.2 | 0.000 | 0.000 | 0.000 | 0.284 | 0.001 | 0.000 | 0.001 | 0.005 | 0.009 | 0.001 | 508 | 17.9 |
| 15.4 | 0.000 | 0.000 | 0.000 | 0.688 | 0.002 | 0.000 | 0.004 | 0.011 | 0.021 | 0.003 | 803 | 28.4 |
| 15.6 | 0.000 | 0.000 | 0.000 | 0.692 | 0.002 | 0.000 | 0.007 | 0.012 | 0.017 | 0.003 | 843 | 29.9 |
| 15.8 | 0.000 | 0.000 | 0.000 | 0.363 | 0.002 | 0.000 | 0.007 | 0.006 | 0.007 | 0.001 | 641 | 22.9 |
| 16.0 | 0.000 | 0.000 | 0.000 | 0.249 | 0.001 | 0.000 | 0.009 | 0.002 | 0.005 | 0.000 | 444 | 15.9 |
| 16.2 | 0.000 | 0.003 | 0.001 | 0.175 | 0.001 | 0.000 | 0.005 | 0.001 | 0.003 | 0.000 | 384 | 13.7 |
| 16.4 | 0.000 | 0.019 | 0.004 | 0.336 | 0.005 | 0.001 | 0.001 | 0.000 | 0.000 | 0.000 | 414 | 14.7 |
| 16.6 | 0.000 | 0.021 | 0.004 | 0.351 | 0.005 | 0.001 | 0.000 | 0.000 | 0.000 | 0.000 | 363 | 12.9 |
| 16.8 | 0.000 | 0.004 | 0.001 | 0.067 | 0.001 | 0.000 | 0.000 | 0.000 | 0.000 | 0.000 | 195 | 6.92 |
| 17.0 | 0.000 | 0.000 | 0.000 | 0.002 | 0.000 | 0.000 | 0.000 | 0.000 | 0.000 | 0.000 | 58.6 | 2.08 |
| 18.0 | 0.001 | 0.000 | 0.000 | 0.001 | 0.000 | 0.000 | 0.000 | 0.000 | 0.000 | 0.000 | 46.2 | 1.6 |
| 18.2 | 0.018 | 0.001 | 0.000 | 0.031 | 0.002 | 0.000 | 0.000 | 0.000 | 0.000 | 0.000 | 162 | 5.63 |
| 18.4 | 0.116 | 0.009 | 0.001 | 0.194 | 0.015 | 0.003 | 0.001 | 0.001 | 0.001 | 0.000 | 308 | 10.7 |
| 18.6 | 0.125 | 0.009 | 0.001 | 0.208 | 0.016 | 0.003 | 0.001 | 0.001 | 0.001 | 0.000 | 316 | 11 |
| 18.8 | 0.023 | 0.002 | 0.000 | 0.038 | 0.003 | 0.001 | 0.000 | 0.000 | 0.000 | 0.000 | 175 | 6.07 |
| 19.0 | 0.001 | 0.000 | 0.000 | 0.001 | 0.000 | 0.000 | 0.000 | 0.000 | 0.000 | 0.000 | 52.5 | 1.82 |

The peaks at 1.5 keV are below. A peak's place in LAK is the energy that has the same share of the electrons above it.

| Phase | Binding energy (eV) | In LAK (eV) | Height (b/eV per atom) | Made of |
| --- | --- | --- | --- | --- |
| S2 | 0.8 ± <0.1 | 0.8 | 1380 | Pd d 86%, Cl p 12% |
| S2 | 5.1 ± 0.1 | 5.0 | 539 | Pd d 64%, Cl p 27% |
| S2 | 6.7 ± 0.1 | 6.8 | 249 | Cl p 35%, Pd d 30%, S p 21% |
| S2 | 12.6 ± 0.1 | 12.7 | 342 | Cl s 48%, S s 45% |
| S2 | 14.5 ± 0.2 | 14.7 | 380 | Cl s 96% |
| S2 | 15.5 ± 0.2 | 15.7 | 863 | Cl s 95% |
| S2 | 18.5 ± 0.2 | 18.7 | 336 | Cl s 64%, S s 33% |

## PdS2Cl6, a competing phase

In r²SCAN, on a 7×4×4 mesh, the highest filled level is at 1.8325 eV. The settings and the last cycles are below, and then, as a sample of VASP's projections, those of the highest filled band at the first k-point. The atoms are 2 S, 6 Cl, 1 Pd, in that order.

```
ENCUT = 500
ISMEAR = 0
SIGMA = 0.03
METAGGA = R2SCAN
LORBIT = 1
RWIGS = 1.1 1.1 1.39

       N       E                     dE             d eps       ncg     rms          rms(c)
DAV:   6    -0.773132809771E+02   -0.91458E-05   -0.23509E-04  8120   0.135E-01    0.330E-02
DAV:   7    -0.773132817392E+02   -0.76212E-06   -0.21198E-05  3934   0.961E-02
   1 F= -.77313282E+02 E0= -.77313282E+02  d E =-.298030E-21

band    36 # energy    1.83253263 # occ.  2.00000000
ion      s     py     pz     px    dxy    dyz    dz2    dxz  x2-y2  fy3x2   fxyz   fyz2    fz3   fxz2   fzx2    fx3    tot
    1  0.000  0.001  0.001  0.013  0.000  0.000  0.000  0.000  0.000  0.000  0.000  0.000  0.000  0.000  0.000  0.000  0.015
    2  0.000  0.001  0.001  0.013  0.000  0.000  0.000  0.000  0.000  0.000  0.000  0.000  0.000  0.000  0.000  0.000  0.015
    3  0.000  0.000  0.001  0.008  0.000  0.000  0.000  0.000  0.000  0.000  0.000  0.000  0.000  0.000  0.000  0.000  0.010
    4  0.000  0.005  0.007  0.105  0.000  0.000  0.000  0.000  0.000  0.000  0.000  0.000  0.000  0.000  0.000  0.000  0.118
    5  0.000  0.005  0.007  0.105  0.000  0.000  0.000  0.000  0.000  0.000  0.000  0.000  0.000  0.000  0.000  0.000  0.118
    6  0.000  0.001  0.001  0.003  0.000  0.000  0.000  0.000  0.000  0.000  0.000  0.000  0.000  0.000  0.000  0.000  0.007
    7  0.000  0.001  0.001  0.003  0.000  0.000  0.000  0.000  0.000  0.000  0.000  0.000  0.000  0.000  0.000  0.000  0.007
    8  0.000  0.000  0.001  0.008  0.000  0.000  0.000  0.000  0.000  0.000  0.000  0.000  0.000  0.000  0.000  0.000  0.010
    9  0.029  0.000  0.000  0.000  0.179  0.009  0.139  0.003  0.153  0.000  0.000  0.000  0.000  0.000  0.000  0.000  0.511
tot    0.030  0.015  0.021  0.259  0.180  0.009  0.139  0.004  0.154  0.000  0.000  0.000  0.000  0.000  0.000  0.000  0.811
```

In LAK, on a 7×4×4 mesh, the highest filled level is at 1.8244 eV. The settings and the last cycles are below, and then, as a sample of VASP's projections, those of the highest filled band at the first k-point. The atoms are 2 S, 6 Cl, 1 Pd, in that order.

```
ENCUT = 500
ISMEAR = 0
SIGMA = 0.03
METAGGA = LAK
LORBIT = 1
RWIGS = 1.1 1.1 1.39

       N       E                     dE             d eps       ncg     rms          rms(c)
DAV:   7     0.217180898940E+02   -0.35936E-04   -0.13849E-04  8694   0.149E-01    0.502E-02
DAV:   8     0.217180986743E+02    0.87803E-05   -0.48192E-05  6000   0.924E-02
   1 F= 0.21718099E+02 E0= 0.21718099E+02  d E =-.243438E-56

band    36 # energy    1.82438215 # occ.  2.00000000
ion      s     py     pz     px    dxy    dyz    dz2    dxz  x2-y2  fy3x2   fxyz   fyz2    fz3   fxz2   fzx2    fx3    tot
    1  0.000  0.001  0.001  0.013  0.000  0.000  0.000  0.000  0.000  0.000  0.000  0.000  0.000  0.000  0.000  0.000  0.015
    2  0.000  0.001  0.001  0.013  0.000  0.000  0.000  0.000  0.000  0.000  0.000  0.000  0.000  0.000  0.000  0.000  0.015
    3  0.000  0.001  0.001  0.008  0.000  0.000  0.000  0.000  0.000  0.000  0.000  0.000  0.000  0.000  0.000  0.000  0.010
    4  0.000  0.004  0.006  0.103  0.000  0.000  0.000  0.000  0.000  0.000  0.000  0.000  0.000  0.000  0.000  0.000  0.114
    5  0.000  0.004  0.006  0.103  0.000  0.000  0.000  0.000  0.000  0.000  0.000  0.000  0.000  0.000  0.000  0.000  0.114
    6  0.000  0.002  0.001  0.003  0.000  0.000  0.000  0.000  0.000  0.000  0.000  0.000  0.000  0.000  0.000  0.000  0.007
    7  0.000  0.002  0.001  0.003  0.000  0.000  0.000  0.000  0.000  0.000  0.000  0.000  0.000  0.000  0.000  0.000  0.007
    8  0.000  0.001  0.001  0.008  0.000  0.000  0.000  0.000  0.000  0.000  0.000  0.000  0.000  0.000  0.000  0.000  0.010
    9  0.030  0.000  0.000  0.000  0.196  0.007  0.138  0.003  0.145  0.000  0.000  0.000  0.000  0.000  0.000  0.000  0.519
tot    0.032  0.015  0.019  0.253  0.197  0.008  0.139  0.003  0.146  0.000  0.000  0.000  0.000  0.000  0.000  0.000  0.812
```

The filled states of r²SCAN, per eV and atom, summed from VASP's projections with a Gaussian of standard deviation 0.15 eV, and the two spectra in barns per eV and atom, are below. Rows with next to no filled states are left out.

| Binding energy (eV) | S s | S p | S d | Cl s | Cl p | Cl d | Pd s | Pd p | Pd d | At 1.5 keV | At 6 keV |
| --- | --- | --- | --- | --- | --- | --- | --- | --- | --- | --- | --- |
| -0.4 | 0.000 | 0.000 | 0.000 | 0.000 | 0.001 | 0.000 | 0.000 | 0.000 | 0.001 | 45.3 | 0.556 |
| -0.2 | 0.000 | 0.002 | 0.000 | 0.000 | 0.018 | 0.000 | 0.002 | 0.000 | 0.034 | 160 | 1.97 |
| 0.0 | 0.000 | 0.009 | 0.000 | 0.001 | 0.092 | 0.001 | 0.011 | 0.000 | 0.181 | 344 | 4.22 |
| 0.2 | 0.000 | 0.018 | 0.000 | 0.001 | 0.133 | 0.002 | 0.016 | 0.001 | 0.263 | 502 | 6.12 |
| 0.4 | 0.001 | 0.042 | 0.001 | 0.001 | 0.174 | 0.002 | 0.010 | 0.004 | 0.240 | 601 | 7.22 |
| 0.6 | 0.002 | 0.077 | 0.002 | 0.001 | 0.286 | 0.003 | 0.007 | 0.008 | 0.300 | 662 | 7.85 |
| 0.8 | 0.002 | 0.093 | 0.002 | 0.001 | 0.327 | 0.003 | 0.007 | 0.010 | 0.264 | 640 | 7.56 |
| 1.0 | 0.002 | 0.082 | 0.002 | 0.001 | 0.262 | 0.003 | 0.005 | 0.009 | 0.188 | 543 | 6.43 |
| 1.2 | 0.005 | 0.033 | 0.001 | 0.000 | 0.148 | 0.001 | 0.002 | 0.003 | 0.120 | 509 | 6.01 |
| 1.4 | 0.013 | 0.030 | 0.003 | 0.001 | 0.322 | 0.001 | 0.002 | 0.002 | 0.252 | 608 | 7.14 |
| 1.6 | 0.017 | 0.038 | 0.005 | 0.002 | 0.517 | 0.002 | 0.003 | 0.003 | 0.286 | 692 | 8.13 |
| 1.8 | 0.015 | 0.036 | 0.004 | 0.002 | 0.490 | 0.002 | 0.003 | 0.003 | 0.180 | 668 | 7.87 |
| 2.0 | 0.010 | 0.026 | 0.004 | 0.002 | 0.539 | 0.002 | 0.002 | 0.008 | 0.139 | 645 | 7.63 |
| 2.2 | 0.007 | 0.020 | 0.006 | 0.003 | 0.700 | 0.002 | 0.002 | 0.016 | 0.163 | 695 | 8.18 |
| 2.4 | 0.006 | 0.016 | 0.009 | 0.003 | 0.747 | 0.002 | 0.002 | 0.015 | 0.203 | 754 | 8.8 |
| 2.6 | 0.006 | 0.014 | 0.012 | 0.003 | 0.754 | 0.003 | 0.002 | 0.009 | 0.214 | 750 | 8.66 |
| 2.8 | 0.005 | 0.012 | 0.011 | 0.003 | 0.680 | 0.002 | 0.001 | 0.007 | 0.164 | 674 | 7.73 |
| 3.0 | 0.005 | 0.010 | 0.010 | 0.003 | 0.557 | 0.002 | 0.001 | 0.006 | 0.129 | 580 | 6.64 |
| 3.2 | 0.004 | 0.010 | 0.011 | 0.003 | 0.481 | 0.002 | 0.001 | 0.005 | 0.131 | 514 | 5.88 |
| 3.4 | 0.004 | 0.013 | 0.012 | 0.003 | 0.433 | 0.002 | 0.001 | 0.004 | 0.124 | 461 | 5.25 |
| 3.6 | 0.003 | 0.012 | 0.012 | 0.002 | 0.408 | 0.002 | 0.001 | 0.003 | 0.115 | 377 | 4.28 |
| 3.8 | 0.001 | 0.006 | 0.007 | 0.001 | 0.224 | 0.001 | 0.000 | 0.001 | 0.062 | 253 | 2.89 |
| 4.0 | 0.000 | 0.003 | 0.001 | 0.001 | 0.047 | 0.000 | 0.001 | 0.000 | 0.016 | 173 | 2.12 |
| 4.2 | 0.001 | 0.017 | 0.001 | 0.004 | 0.084 | 0.001 | 0.006 | 0.001 | 0.053 | 218 | 2.91 |
| 4.4 | 0.002 | 0.044 | 0.002 | 0.010 | 0.227 | 0.004 | 0.017 | 0.002 | 0.147 | 304 | 4.12 |
| 4.6 | 0.002 | 0.053 | 0.001 | 0.007 | 0.191 | 0.003 | 0.012 | 0.003 | 0.108 | 294 | 3.95 |
| 4.8 | 0.002 | 0.066 | 0.001 | 0.002 | 0.102 | 0.002 | 0.002 | 0.004 | 0.030 | 219 | 2.86 |
| 5.0 | 0.004 | 0.102 | 0.001 | 0.001 | 0.114 | 0.003 | 0.001 | 0.005 | 0.033 | 176 | 2.23 |
| 5.2 | 0.004 | 0.097 | 0.001 | 0.001 | 0.105 | 0.003 | 0.001 | 0.004 | 0.036 | 162 | 2.05 |
| 5.4 | 0.004 | 0.076 | 0.001 | 0.002 | 0.079 | 0.002 | 0.002 | 0.002 | 0.027 | 156 | 2.06 |
| 5.6 | 0.007 | 0.105 | 0.001 | 0.004 | 0.112 | 0.003 | 0.002 | 0.005 | 0.021 | 164 | 2.31 |
| 5.8 | 0.011 | 0.148 | 0.002 | 0.008 | 0.167 | 0.004 | 0.001 | 0.011 | 0.011 | 167 | 2.47 |
| 6.0 | 0.007 | 0.091 | 0.001 | 0.005 | 0.107 | 0.002 | 0.000 | 0.008 | 0.004 | 160 | 2.41 |
| 6.2 | 0.001 | 0.064 | 0.002 | 0.008 | 0.081 | 0.002 | 0.003 | 0.002 | 0.012 | 204 | 3.06 |
| 6.4 | 0.001 | 0.198 | 0.006 | 0.030 | 0.256 | 0.007 | 0.011 | 0.001 | 0.051 | 316 | 4.71 |
| 6.6 | 0.001 | 0.264 | 0.008 | 0.040 | 0.352 | 0.009 | 0.015 | 0.001 | 0.068 | 382 | 5.67 |
| 6.8 | 0.000 | 0.201 | 0.006 | 0.033 | 0.298 | 0.008 | 0.008 | 0.001 | 0.043 | 317 | 4.69 |
| 7.0 | 0.000 | 0.073 | 0.002 | 0.013 | 0.115 | 0.003 | 0.002 | 0.000 | 0.013 | 176 | 2.59 |
| 7.2 | 0.000 | 0.007 | 0.000 | 0.001 | 0.011 | 0.000 | 0.000 | 0.000 | 0.001 | 62.3 | 0.912 |
| 11.8 | 0.005 | 0.000 | 0.000 | 0.004 | 0.001 | 0.000 | 0.000 | 0.000 | 0.000 | 97.8 | 3.35 |
| 12.0 | 0.076 | 0.001 | 0.000 | 0.066 | 0.011 | 0.001 | 0.000 | 0.002 | 0.001 | 294 | 10 |
| 12.2 | 0.256 | 0.003 | 0.000 | 0.224 | 0.035 | 0.003 | 0.001 | 0.007 | 0.005 | 528 | 18 |
| 12.4 | 0.290 | 0.005 | 0.000 | 0.255 | 0.039 | 0.003 | 0.005 | 0.004 | 0.015 | 589 | 19.9 |
| 12.6 | 0.156 | 0.003 | 0.000 | 0.136 | 0.020 | 0.002 | 0.004 | 0.001 | 0.012 | 414 | 14 |
| 12.8 | 0.026 | 0.001 | 0.000 | 0.022 | 0.003 | 0.000 | 0.001 | 0.000 | 0.002 | 181 | 6.09 |
| 13.0 | 0.001 | 0.000 | 0.000 | 0.001 | 0.000 | 0.000 | 0.000 | 0.000 | 0.000 | 47.8 | 1.6 |
| 14.0 | 0.000 | 0.000 | 0.000 | 0.002 | 0.000 | 0.000 | 0.000 | 0.000 | 0.000 | 68.2 | 2.45 |
| 14.2 | 0.000 | 0.000 | 0.000 | 0.070 | 0.000 | 0.000 | 0.000 | 0.001 | 0.000 | 250 | 8.97 |
| 14.4 | 0.002 | 0.001 | 0.000 | 0.415 | 0.001 | 0.000 | 0.001 | 0.006 | 0.002 | 535 | 19.2 |
| 14.6 | 0.003 | 0.002 | 0.000 | 0.652 | 0.003 | 0.000 | 0.006 | 0.006 | 0.009 | 686 | 24.5 |
| 14.8 | 0.002 | 0.001 | 0.000 | 0.400 | 0.002 | 0.000 | 0.006 | 0.001 | 0.009 | 536 | 19.1 |
| 15.0 | 0.000 | 0.000 | 0.000 | 0.079 | 0.000 | 0.000 | 0.002 | 0.000 | 0.002 | 255 | 9.08 |
| 15.2 | 0.000 | 0.000 | 0.000 | 0.004 | 0.000 | 0.000 | 0.000 | 0.000 | 0.000 | 72.5 | 2.58 |
| 15.8 | 0.000 | 0.000 | 0.000 | 0.006 | 0.000 | 0.000 | 0.000 | 0.000 | 0.000 | 120 | 4.25 |
| 16.0 | 0.000 | 0.009 | 0.002 | 0.148 | 0.002 | 0.000 | 0.000 | 0.000 | 0.000 | 381 | 13.5 |
| 16.2 | 0.000 | 0.039 | 0.008 | 0.666 | 0.009 | 0.002 | 0.000 | 0.000 | 0.000 | 671 | 23.8 |
| 16.4 | 0.000 | 0.037 | 0.008 | 0.628 | 0.008 | 0.002 | 0.000 | 0.000 | 0.000 | 659 | 23.4 |
| 16.6 | 0.000 | 0.008 | 0.002 | 0.133 | 0.002 | 0.000 | 0.000 | 0.000 | 0.000 | 362 | 12.8 |
| 16.8 | 0.000 | 0.000 | 0.000 | 0.006 | 0.000 | 0.000 | 0.000 | 0.000 | 0.000 | 111 | 3.95 |
| 17.8 | 0.001 | 0.000 | 0.000 | 0.002 | 0.000 | 0.000 | 0.000 | 0.000 | 0.000 | 93.8 | 3.26 |
| 18.0 | 0.039 | 0.003 | 0.000 | 0.068 | 0.005 | 0.001 | 0.000 | 0.000 | 0.000 | 321 | 11.2 |
| 18.2 | 0.219 | 0.018 | 0.002 | 0.381 | 0.029 | 0.005 | 0.001 | 0.002 | 0.002 | 604 | 21 |
| 18.4 | 0.239 | 0.019 | 0.002 | 0.415 | 0.032 | 0.005 | 0.002 | 0.001 | 0.002 | 624 | 21.7 |
| 18.6 | 0.052 | 0.004 | 0.001 | 0.090 | 0.007 | 0.001 | 0.000 | 0.000 | 0.001 | 356 | 12.4 |
| 18.8 | 0.002 | 0.000 | 0.000 | 0.004 | 0.000 | 0.000 | 0.000 | 0.000 | 0.000 | 112 | 3.88 |

The peaks at 1.5 keV are below. A peak's place in LAK is the energy that has the same share of the electrons above it.

| Phase | Binding energy (eV) | In LAK (eV) | Height (b/eV per atom) | Made of |
| --- | --- | --- | --- | --- |
| PdS2Cl6 | 0.7 ± <0.1 | 0.7 | 664 | Pd d 71%, Cl p 22% |
| PdS2Cl6 | 1.6 ± <0.1 | 1.6 | 692 | Pd d 61%, Cl p 34% |
| PdS2Cl6 | 2.5 ± <0.1 | 2.5 | 762 | Cl p 50%, Pd d 46% |
| PdS2Cl6 | 4.5 ± <0.1 | 4.5 | 314 | Pd d 58%, Cl p 29% |
| PdS2Cl6 | 6.6 ± <0.1 | 6.6 | 382 | Cl p 39%, Pd d 24%, S p 22%, Cl s 12% |
| PdS2Cl6 | 12.3 ± 0.1 | 12.4 | 591 | Cl s 47%, S s 46% |
| PdS2Cl6 | 14.6 ± 0.2 | 14.8 | 686 | Cl s 97% |
| PdS2Cl6 | 16.3 ± 0.2 | 16.5 | 715 | Cl s 98% |
| PdS2Cl6 | 18.3 ± 0.2 | 18.5 | 661 | Cl s 65%, S s 32% |

## PdCl2, a competing phase

In r²SCAN, on a 7×5×5 mesh, the highest filled level is at 2.9408 eV. The settings and the last cycles are below, and then, as a sample of VASP's projections, those of the highest filled band at the first k-point. The atoms are 4 Cl, 2 Pd, in that order.

```
ENCUT = 500
ISMEAR = 0
SIGMA = 0.03
METAGGA = R2SCAN
LORBIT = 1
RWIGS = 1.1 1.39

       N       E                     dE             d eps       ncg     rms          rms(c)
DAV:   6    -0.710571664937E+02    0.12360E-04   -0.10354E-04  6025   0.152E-01    0.275E-02
DAV:   7    -0.710571632701E+02    0.32236E-05   -0.11852E-05  3106   0.655E-02
   1 F= -.71057163E+02 E0= -.71057163E+02  d E =-.400702E-64

band    32 # energy    2.68004717 # occ.  2.00000000
ion      s     py     pz     px    dxy    dyz    dz2    dxz  x2-y2  fy3x2   fxyz   fyz2    fz3   fxz2   fzx2    fx3    tot
    1  0.000  0.061  0.004  0.000  0.001  0.000  0.000  0.000  0.000  0.000  0.000  0.000  0.000  0.000  0.000  0.000  0.066
    2  0.000  0.061  0.004  0.000  0.001  0.000  0.000  0.000  0.000  0.000  0.000  0.000  0.000  0.000  0.000  0.000  0.066
    3  0.000  0.061  0.004  0.000  0.001  0.000  0.000  0.000  0.000  0.000  0.000  0.000  0.000  0.000  0.000  0.000  0.066
    4  0.000  0.061  0.004  0.000  0.001  0.000  0.000  0.000  0.000  0.000  0.000  0.000  0.000  0.000  0.000  0.000  0.066
    5  0.008  0.000  0.000  0.000  0.001  0.000  0.095  0.004  0.174  0.000  0.000  0.000  0.000  0.000  0.000  0.000  0.283
    6  0.008  0.000  0.000  0.000  0.001  0.000  0.095  0.004  0.174  0.000  0.000  0.000  0.000  0.000  0.000  0.000  0.283
tot    0.017  0.244  0.017  0.001  0.005  0.001  0.191  0.007  0.349  0.000  0.000  0.000  0.000  0.000  0.000  0.000  0.831
```

In LAK, on a 7×5×5 mesh, the highest filled level is at 2.9441 eV. The settings and the last cycles are below, and then, as a sample of VASP's projections, those of the highest filled band at the first k-point. The atoms are 4 Cl, 2 Pd, in that order.

```
ENCUT = 500
ISMEAR = 0
SIGMA = 0.03
METAGGA = LAK
LORBIT = 1
RWIGS = 1.1 1.39

       N       E                     dE             d eps       ncg     rms          rms(c)
DAV:   8     0.497275101401E+02   -0.85828E-05   -0.12324E-05  3536   0.505E-02    0.130E-02
DAV:   9     0.497275062481E+02   -0.38920E-05   -0.72030E-06  3092   0.251E-02
   1 F= 0.49727506E+02 E0= 0.49727506E+02  d E =-.133708E-21

band    32 # energy    2.68820414 # occ.  2.00000000
ion      s     py     pz     px    dxy    dyz    dz2    dxz  x2-y2  fy3x2   fxyz   fyz2    fz3   fxz2   fzx2    fx3    tot
    1  0.000  0.060  0.003  0.000  0.001  0.000  0.000  0.000  0.000  0.000  0.000  0.000  0.000  0.000  0.000  0.000  0.064
    2  0.000  0.060  0.003  0.000  0.001  0.000  0.000  0.000  0.000  0.000  0.000  0.000  0.000  0.000  0.000  0.000  0.064
    3  0.000  0.060  0.003  0.000  0.001  0.000  0.000  0.000  0.000  0.000  0.000  0.000  0.000  0.000  0.000  0.000  0.064
    4  0.000  0.060  0.003  0.000  0.001  0.000  0.000  0.000  0.000  0.000  0.000  0.000  0.000  0.000  0.000  0.000  0.064
    5  0.010  0.000  0.000  0.000  0.004  0.001  0.092  0.002  0.179  0.000  0.000  0.000  0.000  0.000  0.000  0.000  0.288
    6  0.010  0.000  0.000  0.000  0.004  0.001  0.092  0.002  0.179  0.000  0.000  0.000  0.000  0.000  0.000  0.000  0.288
tot    0.020  0.239  0.012  0.001  0.012  0.002  0.183  0.005  0.358  0.000  0.000  0.000  0.000  0.000  0.000  0.000  0.832
```

The filled states of r²SCAN, per eV and atom, summed from VASP's projections with a Gaussian of standard deviation 0.15 eV, and the two spectra in barns per eV and atom, are below. Rows with next to no filled states are left out.

| Binding energy (eV) | Cl s | Cl p | Cl d | Pd s | Pd p | Pd d | Pd f | At 1.5 keV | At 6 keV |
| --- | --- | --- | --- | --- | --- | --- | --- | --- | --- |
| -0.2 | 0.000 | 0.004 | 0.000 | 0.000 | 0.000 | 0.007 | 0.000 | 118 | 1.38 |
| 0.0 | 0.000 | 0.040 | 0.000 | 0.003 | 0.000 | 0.086 | 0.000 | 442 | 5.21 |
| 0.2 | 0.001 | 0.180 | 0.002 | 0.016 | 0.001 | 0.470 | 0.001 | 1080 | 12.7 |
| 0.4 | 0.001 | 0.336 | 0.004 | 0.037 | 0.002 | 1.047 | 0.002 | 1790 | 21.1 |
| 0.6 | 0.002 | 0.352 | 0.005 | 0.041 | 0.003 | 1.237 | 0.002 | 2140 | 25.3 |
| 0.8 | 0.002 | 0.278 | 0.005 | 0.033 | 0.004 | 1.087 | 0.002 | 2070 | 24.3 |
| 1.0 | 0.002 | 0.205 | 0.005 | 0.017 | 0.007 | 0.847 | 0.003 | 1860 | 21.6 |
| 1.2 | 0.002 | 0.222 | 0.008 | 0.005 | 0.012 | 0.836 | 0.004 | 1870 | 21.5 |
| 1.4 | 0.004 | 0.282 | 0.012 | 0.003 | 0.017 | 1.173 | 0.005 | 2020 | 23 |
| 1.6 | 0.003 | 0.239 | 0.012 | 0.002 | 0.014 | 1.159 | 0.004 | 1900 | 21.5 |
| 1.8 | 0.003 | 0.242 | 0.007 | 0.001 | 0.010 | 0.654 | 0.004 | 1430 | 16.2 |
| 2.0 | 0.002 | 0.351 | 0.004 | 0.001 | 0.009 | 0.315 | 0.005 | 985 | 11.2 |
| 2.2 | 0.003 | 0.477 | 0.003 | 0.002 | 0.010 | 0.263 | 0.006 | 765 | 8.76 |
| 2.4 | 0.003 | 0.475 | 0.003 | 0.002 | 0.010 | 0.231 | 0.007 | 668 | 7.72 |
| 2.6 | 0.003 | 0.392 | 0.002 | 0.002 | 0.011 | 0.182 | 0.006 | 608 | 7.11 |
| 2.8 | 0.003 | 0.401 | 0.003 | 0.002 | 0.015 | 0.200 | 0.007 | 582 | 6.93 |
| 3.0 | 0.003 | 0.390 | 0.003 | 0.001 | 0.019 | 0.192 | 0.006 | 564 | 6.88 |
| 3.2 | 0.004 | 0.411 | 0.003 | 0.002 | 0.025 | 0.157 | 0.007 | 537 | 6.73 |
| 3.4 | 0.005 | 0.380 | 0.003 | 0.003 | 0.026 | 0.136 | 0.006 | 529 | 6.77 |
| 3.6 | 0.007 | 0.392 | 0.003 | 0.003 | 0.024 | 0.167 | 0.004 | 576 | 7.44 |
| 3.8 | 0.010 | 0.502 | 0.004 | 0.004 | 0.033 | 0.203 | 0.004 | 657 | 8.55 |
| 4.0 | 0.011 | 0.554 | 0.004 | 0.005 | 0.038 | 0.228 | 0.004 | 709 | 9.24 |
| 4.2 | 0.009 | 0.471 | 0.004 | 0.007 | 0.031 | 0.230 | 0.004 | 699 | 9.08 |
| 4.4 | 0.007 | 0.379 | 0.004 | 0.009 | 0.020 | 0.223 | 0.003 | 662 | 8.62 |
| 4.6 | 0.009 | 0.364 | 0.004 | 0.015 | 0.017 | 0.213 | 0.002 | 650 | 8.6 |
| 4.8 | 0.011 | 0.394 | 0.004 | 0.021 | 0.017 | 0.227 | 0.002 | 679 | 9.16 |
| 5.0 | 0.012 | 0.443 | 0.005 | 0.029 | 0.015 | 0.253 | 0.002 | 725 | 9.87 |
| 5.2 | 0.010 | 0.449 | 0.005 | 0.032 | 0.014 | 0.266 | 0.002 | 750 | 10.1 |
| 5.4 | 0.006 | 0.385 | 0.005 | 0.025 | 0.012 | 0.280 | 0.002 | 743 | 9.86 |
| 5.6 | 0.003 | 0.348 | 0.005 | 0.025 | 0.008 | 0.290 | 0.001 | 699 | 9.27 |
| 5.8 | 0.002 | 0.320 | 0.004 | 0.037 | 0.005 | 0.240 | 0.001 | 592 | 8.13 |
| 6.0 | 0.001 | 0.250 | 0.003 | 0.040 | 0.003 | 0.156 | 0.000 | 413 | 5.99 |
| 6.2 | 0.000 | 0.093 | 0.001 | 0.019 | 0.001 | 0.046 | 0.000 | 214 | 3.27 |
| 6.4 | 0.000 | 0.018 | 0.000 | 0.004 | 0.000 | 0.007 | 0.000 | 76 | 1.23 |
| 6.6 | 0.000 | 0.001 | 0.000 | 0.000 | 0.000 | 0.000 | 0.000 | 18 | 0.307 |
| 15.0 | 0.014 | 0.000 | 0.000 | 0.000 | 0.000 | 0.000 | 0.000 | 241 | 8.47 |
| 15.2 | 0.298 | 0.001 | 0.000 | 0.000 | 0.006 | 0.010 | 0.001 | 765 | 26.9 |
| 15.4 | 1.237 | 0.004 | 0.000 | 0.002 | 0.025 | 0.036 | 0.006 | 1420 | 50.2 |
| 15.6 | 1.352 | 0.004 | 0.000 | 0.007 | 0.027 | 0.034 | 0.007 | 1670 | 59.2 |
| 15.8 | 0.918 | 0.004 | 0.000 | 0.017 | 0.014 | 0.022 | 0.003 | 1400 | 49.7 |
| 16.0 | 0.590 | 0.003 | 0.000 | 0.018 | 0.006 | 0.014 | 0.001 | 953 | 34 |
| 16.2 | 0.333 | 0.002 | 0.000 | 0.014 | 0.002 | 0.007 | 0.001 | 560 | 20.1 |
| 16.4 | 0.135 | 0.001 | 0.000 | 0.006 | 0.001 | 0.003 | 0.000 | 273 | 9.83 |
| 16.6 | 0.025 | 0.000 | 0.000 | 0.001 | 0.000 | 0.000 | 0.000 | 99.8 | 3.61 |
| 16.8 | 0.001 | 0.000 | 0.000 | 0.000 | 0.000 | 0.000 | 0.000 | 24.9 | 0.903 |

The peaks at 1.5 keV are below. A peak's place in LAK is the energy that has the same share of the electrons above it.

| Phase | Binding energy (eV) | In LAK (eV) | Height (b/eV per atom) | Made of |
| --- | --- | --- | --- | --- |
| PdCl2 | 0.7 ± <0.1 | 0.7 | 2140 | Pd d 91% |
| PdCl2 | 1.4 ± <0.1 | 1.4 | 2020 | Pd d 92% |
| PdCl2 | 5.3 ± 0.1 | 5.2 | 751 | Pd d 65%, Cl p 29% |
| PdCl2 | 15.6 ± 0.2 | 15.8 | 1670 | Cl s 95% |

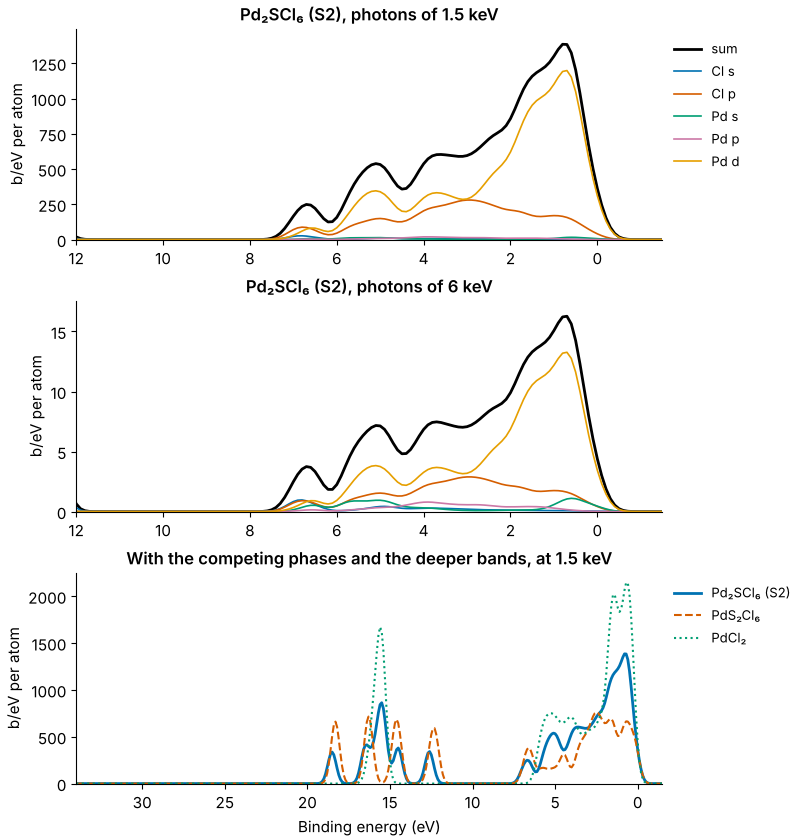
The valence photoemission of Pd2SCl6 (S2) in r²SCAN without spin–orbit coupling, by orbital at two photon energies, and beside its competing phases. Each crystal's energies are counted from its own valence top, or Fermi level if it has no gap, and lines are drawn 0.6 eV wide. The first two panels are scaled to the upper band, so a deeper peak may run off them.

## Wall times

Each is the whole time from the start to the converged result. Like runs can differ several times over from one machine to another.

```
VASP, r²SCAN, valence states, Pd2SCl6 (S2), 18 atoms, 500 eV, 4×4×4 k-points: 4.6 min on 16 virtual CPU cores (AMD EPYC)
VASP, LAK, valence states, Pd2SCl6 (S2), 18 atoms, 500 eV, 4×4×4 k-points: 5.0 min on 16 virtual CPU cores (AMD EPYC)
VASP, r²SCAN, valence states, PdS2Cl6, 9 atoms, 500 eV, 7×4×4 k-points: 1.4 min on 16 virtual CPU cores (AMD EPYC)
VASP, LAK, valence states, PdS2Cl6, 9 atoms, 500 eV, 7×4×4 k-points: 1.8 min on 16 virtual CPU cores (AMD EPYC)
VASP, r²SCAN, valence states, PdCl2, 6 atoms, 500 eV, 7×5×5 k-points: 0.72 min on 16 virtual CPU cores (Intel(R) Xeon(R) Processor)
VASP, LAK, valence states, PdCl2, 6 atoms, 500 eV, 7×5×5 k-points: 0.82 min on 16 virtual CPU cores (AMD EPYC)
```
